# X-ray absorption at the K edges: Dy3Au4F13, polymorph S1 (part 2 of 2)

Calculated with VASP (r²SCAN).

The nominal charges in Dy3Au4F13 are Dy +3, Au +1 and F -1.

## Dy2Au5F21, a competing phase

Within 0.02 Å its space group is P-1, and its cell of 56 atoms has these vectors in Å, which fix x, y and z: a₁ = (7.7426, 0.0750, 0.0618); a₂ = (0.4791, 8.8886, 0.0005); a₃ = (0.6200, 0.1686, 11.7189). Each atom's number in VASP's tables for this cell (a supercell has its own), its site and its fractional coordinates are:

```
  1 F1    0.00102 0.14752 0.42412
  2 F1    0.99898 0.85248 0.57588
  3 F2    0.09864 0.72450 0.07189
  4 F2    0.90136 0.27550 0.92811
  5 F3    0.35016 0.20554 0.34959
  6 F3    0.64984 0.79446 0.65040
  7 F4    0.08919 0.12081 0.18924
  8 F4    0.91081 0.87919 0.81076
  9 F5    0.68662 0.26595 0.35616
 10 F5    0.31338 0.73405 0.64384
 11 F6    0.06630 0.72040 0.36784
 12 F6    0.93370 0.27960 0.63216
 13 F7    0.10179 0.38607 0.30921
 14 F7    0.89821 0.61393 0.69079
 15 F8    0.21283 0.39962 0.88827
 16 F8    0.78717 0.60039 0.11173
 17 F9    0.34180 0.50625 0.44042
 18 F9    0.65820 0.49375 0.55958
 19 F10   0.72339 0.28688 0.12984
 20 F10   0.27661 0.71312 0.87016
 21 F11   0.07989 0.40143 0.08748
 22 F11   0.92011 0.59857 0.91252
 23 F12   0.21159 0.41865 0.66629
 24 F12   0.78841 0.58135 0.33371
 25 F13   0.45257 0.25929 0.56234
 26 F13   0.54743 0.74071 0.43766
 27 F14   0.14338 0.11107 0.80894
 28 F14   0.85662 0.88893 0.19106
 29 F15   0.35642 0.58945 0.18225
 30 F15   0.64358 0.41055 0.81775
 31 F16   0.32744 0.96242 0.00925
 32 F16   0.67256 0.03758 0.99075
 33 F17   0.71075 0.07225 0.64208
 34 F17   0.28925 0.92775 0.35792
 35 F18   0.21374 0.07642 0.58829
 36 F18   0.78626 0.92358 0.41171
 37 F19   0.56892 0.81967 0.12445
 38 F19   0.43108 0.18033 0.87555
 39 F20   0.38661 0.23837 0.10653
 40 F20   0.61339 0.76163 0.89347
 41 F21   0.00000 0.00000 0.00000
 42 F22   0.00000 0.50000 0.50000
 43 Dy1   0.18314 0.31059 0.49434
 44 Dy1   0.81686 0.68941 0.50566
 45 Dy2   0.16763 0.18285 0.99572
 46 Dy2   0.83237 0.81715 0.00428
 47 Au1   0.93808 0.02186 0.30145
 48 Au1   0.06192 0.97814 0.69855
 49 Au2   0.05904 0.50790 0.78700
 50 Au2   0.94096 0.49210 0.21300
 51 Au3   0.53353 0.25108 0.23607
 52 Au3   0.46647 0.74892 0.76393
 53 Au4   0.30901 0.72180 0.40312
 54 Au4   0.69099 0.27820 0.59688
 55 Au5   0.33556 0.77327 0.09618
 56 Au5   0.66444 0.22673 0.90382
```

| Site | Atoms in the cell | Neighbours (within 1.2 times either atom's nearest, as they are or scaled by covalent radii, with no atom but hydrogen between; a cation among anions lists only those) |
| --- | --- | --- |
| F1 | 2 | 1 Au at 1.94 Å; 1 Dy at 2.28 Å |
| F2 | 2 | 1 Au at 1.95 Å; 1 Dy at 2.35 Å |
| F3 | 2 | 1 Au at 1.94 Å; 1 Dy at 2.25 Å |
| F4 | 2 | 1 Au at 1.94 Å; 1 Dy at 2.38 Å |
| F5 | 2 | 1 Au at 1.91 Å |
| F6 | 2 | 1 Au at 1.95 Å; 1 Dy at 2.47 Å; 1 F at 2.54 Å |
| F7 | 2 | 1 Au at 1.92 Å; 1 Dy at 2.37 Å; 1 F at 2.53 Å |
| F8 | 2 | 1 Au at 1.94 Å; 1 Dy at 2.32 Å |
| F9 | 2 | 1 Au at 1.96 Å; 1 Dy at 2.25 Å |
| F10 | 2 | 1 Au at 1.91 Å |
| F11 | 2 | 1 Au at 1.93 Å; 1 Dy at 2.29 Å |
| F12 | 2 | 1 Au at 1.94 Å; 1 Dy at 2.28 Å |
| F13 | 2 | 1 Au at 1.93 Å; 1 Dy at 2.30 Å |
| F14 | 2 | 1 Au at 1.93 Å; 1 Dy at 2.32 Å |
| F15 | 2 | 1 Au at 1.91 Å |
| F16 | 2 | 1 Au at 1.95 Å; 1 Dy at 2.26 Å; 1 F at 2.54 Å |
| F17 | 2 | 1 Au at 1.90 Å |
| F18 | 2 | 1 Au at 1.93 Å; 1 Dy at 2.35 Å |
| F19 | 2 | 1 Au at 1.93 Å; 1 Dy at 2.41 Å |
| F20 | 2 | 1 Au at 1.96 Å; 1 Dy at 2.28 Å |
| F21 | 1 | 2 Dy at 2.14 Å; 2 F at 2.54 Å |
| F22 | 1 | 2 Dy at 2.13 Å; 4 F at 2.53 Å |
| Dy1 | 2 | 9 F at 2.13–2.47 Å |
| Dy2 | 2 | 9 F at 2.14–2.41 Å |
| Au1 | 2 | 4 F at 1.93–1.94 Å |
| Au2 | 2 | 4 F at 1.92–1.94 Å |
| Au3 | 2 | 4 F at 1.91–1.96 Å |
| Au4 | 2 | 4 F at 1.90–1.96 Å |
| Au5 | 2 | 4 F at 1.91–1.95 Å |

Its holes are made in a supercell of 112 atoms, in which a hole's images lie at least 11.4 Å away. The electron leaves the cell, whose charge a uniform background cancels.

With this electronic permittivity, from r²SCAN for independent particles, the images' energy is 0.557 eV.

```
  frequency dependent      REAL DIELECTRIC FUNCTION (independent particle, no local field effects) density-density
     E(ev)        X           Y           Z          XY          YZ          ZX
  --------------------------------------------------------------------------------------------------------------
    0.000000    3.272179    3.060999    3.164077    0.064104   -0.141324    0.059503
```

A hole in F1's 1s shell, on a 2×2×2 mesh. The settings with the hole are below, and then the last cycles without it and with it.

```
ENCUT = 450
LREAL = Auto
NBANDS = 457
ISMEAR = 0
SIGMA = 0.03
METAGGA = R2SCAN
ICORELEVEL = 2
CLNT = 1
CLN = 1
CLL = 0
CLZ = 1
NELECT = 880.0

       N       E                     dE             d eps       ncg     rms          rms(c)
DAV:   7    -0.176393141611E+04   -0.21958E-04   -0.39091E-03  8250   0.163E-01    0.110E-01
DAV:   8    -0.176393145271E+04   -0.36600E-04   -0.39952E-04  5910   0.634E-02
   1 F= -.17639315E+04 E0= -.17639315E+04  d E =-.121339E-10
the core state eigenenergies are
   1-  1s   -669.6041

       N       E                     dE             d eps       ncg     rms          rms(c)
DAV:  14    -0.194048875748E+04    0.11496E-02   -0.32682E-03  8520   0.199E-01    0.175E-01
DAV:  15    -0.194048867363E+04    0.83852E-04   -0.93753E-04  7860   0.869E-02
   1 F= -.19404887E+04 E0= -.19404887E+04  d E =-.721231E-09
```

The transitions use 1380 bands on a 3×3×2 mesh, and are amplified 20000 times. These are VASP's rows round the strongest, with the energy in eV on its own scale and ε₂ along xx, yy and zz, cut of the off-diagonal columns, which aren't used:

```
    662.671632661861      0.000568275497      0.002363588541      0.004440059235
    662.695004087316      0.005261952439      0.021884328418      0.041113046117
    662.718375512771      0.031488032251      0.130956446708      0.246021494747
    662.741746938227      0.121728582615      0.506254934564      0.951075399319
    662.765118363682      0.304009118806      1.264325002859      2.375220473748
    662.788489789137      0.490486963034      2.039835110429      3.832126201194
    662.811861214592      0.511228386312      2.126072644312      3.994131822709
    662.835232640047      0.344230151595      1.431553749929      2.689375993459
    662.858604065503      0.149737002360      0.622706736014      1.169841474628
    662.881975490958      0.042078036226      0.174986940183      0.328737077076
    662.905346916413      0.007638845357      0.031766817181      0.059678290306
    662.928718341868      0.000895871508      0.003725525910      0.006998901630
    662.952089767323      0.000067874916      0.000282258557      0.000530260242
```

In the strongest row the mean of xx, yy and zz is 2.21, so before any further broadening σ = 662.8 eV × (2.21/20000) × 1611 Å³/(ħc = 1973.3 eV Å) = 5.98 Mb, as 1 Å² is 100 Mb. The table's scale differs from the bands' by a constant, and on theirs that row is at -0.57 eV.

With the PAW file's arbitrary constant, the hole changes the energy by (-1940.489) − (-1763.931) = -176.557 eV, and the lowest empty level is at -0.582 eV. So on the scale with that constant, which isn't the photon's energy, the transitions begin at -177.139 eV. This site stands for F1, F6, F14, F18.

A hole in F17's 1s shell, on a 2×2×2 mesh. The settings with the hole are below, and then the last cycles without it and with it.

```
ENCUT = 450
LREAL = Auto
NBANDS = 457
ISMEAR = 0
SIGMA = 0.03
METAGGA = R2SCAN
ICORELEVEL = 2
CLNT = 1
CLN = 1
CLL = 0
CLZ = 1
NELECT = 880.0

       N       E                     dE             d eps       ncg     rms          rms(c)
DAV:   7    -0.176394762597E+04   -0.82626E-04   -0.39840E-03  7830   0.161E-01    0.110E-01
DAV:   8    -0.176394766401E+04   -0.38048E-04   -0.41215E-04  5940   0.628E-02
   1 F= -.17639477E+04 E0= -.17639477E+04  d E =-.144866E-15
the core state eigenenergies are
   1-  1s   -668.8329

       N       E                     dE             d eps       ncg     rms          rms(c)
DAV:  24    -0.194151412265E+04   -0.15685E-03   -0.22189E-03  7785   0.859E-02    0.168E-01
DAV:  25    -0.194151412106E+04    0.15905E-05   -0.86559E-05  4080   0.235E-02
   1 F= -.19415141E+04 E0= -.19415141E+04  d E =-.187995E-04
```

The transitions use 1380 bands on a 3×3×2 mesh, and are amplified 20000 times. These are VASP's rows round the strongest, with the energy in eV on its own scale and ε₂ along xx, yy and zz, cut of the off-diagonal columns, which aren't used:

```
    662.593107414188      0.000032690326      0.005492031094      0.000399784462
    662.616261224654      0.000059168380      0.022921058664      0.002242284647
    662.639415035121      0.000362071802      0.166195741680      0.016811551090
    662.662568845587      0.001825008607      0.844402563400      0.085545615735
    662.685722656053      0.006058026797      2.803912767236      0.284087088901
    662.708876466520      0.013108769305      6.067497678120      0.614765234313
    662.732030276986      0.018483084738      8.555220325143      0.866846853015
    662.755184087453      0.016980797890      7.860022397745      0.796427607602
    662.778337897919      0.010165037606      4.705261033990      0.476779390020
    662.801491708386      0.003964819598      1.835300933224      0.185973964542
    662.824645518852      0.001007621842      0.466434437239      0.047265740050
    662.847799329319      0.000166850472      0.077237763708      0.007827019438
    662.870953139785      0.000018001510      0.008333365400      0.000844496561
```

In the strongest row the mean of xx, yy and zz is 3.15, so before any further broadening σ = 662.7 eV × (3.15/20000) × 1611 Å³/(ħc = 1973.3 eV Å) = 8.52 Mb, as 1 Å² is 100 Mb. The table's scale differs from the bands' by a constant, and on theirs that row is at -0.65 eV.

With the PAW file's arbitrary constant, the hole changes the energy by (-1941.514) − (-1763.948) = -177.566 eV, and the lowest empty level is at -0.646 eV. So on the scale with that constant, which isn't the photon's energy, the transitions begin at -178.212 eV. This site stands for F5, F10, F15, F17.

A hole in F19's 1s shell, on a 2×2×2 mesh. The settings with the hole are below, and then the last cycles without it and with it.

```
ENCUT = 450
LREAL = Auto
NBANDS = 457
ISMEAR = 0
SIGMA = 0.03
METAGGA = R2SCAN
ICORELEVEL = 2
CLNT = 1
CLN = 1
CLL = 0
CLZ = 1
NELECT = 880.0

       N       E                     dE             d eps       ncg     rms          rms(c)
DAV:   7    -0.176393628317E+04   -0.11233E-03   -0.42044E-03  8160   0.169E-01    0.112E-01
DAV:   8    -0.176393634777E+04   -0.64601E-04   -0.43183E-04  5985   0.671E-02
   1 F= -.17639363E+04 E0= -.17639363E+04  d E =-.846241E-27
the core state eigenenergies are
   1-  1s   -669.2993

       N       E                     dE             d eps       ncg     rms          rms(c)
DAV:  14    -0.194084225464E+04    0.66103E-05   -0.15627E-03  8085   0.947E-02    0.106E-01
DAV:  15    -0.194084228227E+04   -0.27626E-04   -0.11344E-04  4455   0.323E-02
   1 F= -.19408423E+04 E0= -.19408423E+04  d E =-.302612E-13
```

The transitions use 1380 bands on a 3×3×2 mesh, and are amplified 20000 times. These are VASP's rows round the strongest, with the energy in eV on its own scale and ε₂ along xx, yy and zz, cut of the off-diagonal columns, which aren't used:

```
    662.762273690583      0.006529761579      0.000436454129      0.000231704646
    662.785577805372      0.062669431088      0.004188598751      0.002223723633
    662.808881920162      0.389558326632      0.026034988514      0.013822460384
    662.832186034952      1.568365470620      0.104810363426      0.055647804085
    662.855490149742      4.089590651858      0.273280735085      0.145100393760
    662.878794264531      6.906689533085      0.461499787894      0.245045524912
    662.902098379321      7.554701224059      0.504767555804      0.268029332061
    662.925402494110      5.352068332654      0.357576141448      0.189878140732
    662.948706608900      2.455741965179      0.164059937079      0.087121319688
    662.972010723690      0.729793960026      0.048752083590      0.025889906097
    662.995314838480      0.140466890886      0.009382966817      0.004983021753
    663.018618953269      0.017510702311      0.001169615885      0.000621170880
    663.041923068059      0.001413802563      0.000094428291      0.000050151636
```

In the strongest row the mean of xx, yy and zz is 2.78, so before any further broadening σ = 662.9 eV × (2.78/20000) × 1611 Å³/(ħc = 1973.3 eV Å) = 7.51 Mb, as 1 Å² is 100 Mb. The table's scale differs from the bands' by a constant, and on theirs that row is at -0.48 eV.

With the PAW file's arbitrary constant, the hole changes the energy by (-1940.842) − (-1763.936) = -176.906 eV, and the lowest empty level is at -0.489 eV. So on the scale with that constant, which isn't the photon's energy, the transitions begin at -177.395 eV. This site stands for F2, F3, F4, F7, F8, F9, F11, F12, F13, F16, F19, F20.

A hole in F21's 1s shell, on a 2×2×2 mesh. The settings with the hole are below, and then the last cycles without it and with it.

```
ENCUT = 450
LREAL = Auto
NBANDS = 457
ISMEAR = 0
SIGMA = 0.03
METAGGA = R2SCAN
ICORELEVEL = 2
CLNT = 1
CLN = 1
CLL = 0
CLZ = 1
NELECT = 880.0

       N       E                     dE             d eps       ncg     rms          rms(c)
DAV:   7    -0.176392646009E+04   -0.79961E-04   -0.37230E-03  8115   0.156E-01    0.109E-01
DAV:   8    -0.176392652310E+04   -0.63011E-04   -0.37398E-04  6000   0.619E-02
   1 F= -.17639265E+04 E0= -.17639265E+04  d E =-.915289E-27
the core state eigenenergies are
   1-  1s   -668.0589

       N       E                     dE             d eps       ncg     rms          rms(c)
DAV:  14    -0.194139368919E+04    0.20674E-03   -0.23693E-04  4860   0.834E-02    0.637E-02
DAV:  15    -0.194139370234E+04   -0.13147E-04   -0.33315E-04  5715   0.466E-02
   1 F= -.19413937E+04 E0= -.19413937E+04  d E =-.486086E-33
```

The transitions use 1380 bands on a 3×3×2 mesh, and are amplified 20000 times. These are VASP's rows round the strongest, with the energy in eV on its own scale and ε₂ along xx, yy and zz, cut of the off-diagonal columns, which aren't used:

```
    670.780770727150      0.036433753660      0.013041818195      0.040009303004
    670.804171584256      0.043091407814      0.044486592583      0.024516360313
    670.827572441363      0.167077931379      0.195437030189      0.042532051164
    670.850973298470      0.552560907547      0.643936338512      0.131311596915
    670.874374155577      1.273470885249      1.472475022011      0.319790953708
    670.897775012683      2.050668866187      2.347520261747      0.546912534571
    670.921175869790      2.359649464161      2.654778472727      0.668280231892
    670.944576726897      2.004478874554      2.178212077906      0.613126909635
    670.967977584004      1.315110934182      1.343883138848      0.458280759666
    670.991378441111      0.710411290883      0.676410010846      0.307960450744
    671.014779298217      0.344949355874      0.327528238354      0.203453678388
    671.038180155324      0.169356187154      0.178693427387      0.154451801075
    671.061581012431      0.104812077664      0.111292128029      0.168965554928
```

In the strongest row the mean of xx, yy and zz is 1.89, so before any further broadening σ = 670.9 eV × (1.89/20000) × 1611 Å³/(ħc = 1973.3 eV Å) = 5.19 Mb, as 1 Å² is 100 Mb. The table's scale differs from the bands' by a constant, and on theirs that row is at 7.54 eV.

With the PAW file's arbitrary constant, the hole changes the energy by (-1941.394) − (-1763.927) = -177.467 eV, and the lowest empty level is at 0.939 eV. So on the scale with that constant, which isn't the photon's energy, the transitions begin at -176.528 eV. This site stands for F21, F22.

## Au, a competing phase

Within 0.02 Å its space group is Fm-3m, and its cell of 1 atom has these vectors in Å, which fix x, y and z: a₁ = (0.0000, 2.0514, 2.0514); a₂ = (2.0514, 0.0000, 2.0514); a₃ = (2.0514, 2.0514, 0.0000). Each atom's number in VASP's tables for this cell (a supercell has its own), its site and its fractional coordinates are:

```
  1 Au1   0.50000 0.50000 0.50000
```

| Site | Atoms in the cell | Neighbours (within 1.2 times either atom's nearest, as they are or scaled by covalent radii, with no atom but hydrogen between; a cation among anions lists only those) |
| --- | --- | --- |
| Au1 | 1 | 12 Au at 2.90 Å |

Its holes are made in a supercell of 27 atoms, in which a hole's images lie at least 8.7 Å away. It has no gap, so the electron stays in the cell, at the Fermi level.

The K edge of Au1 gave nothing, since it stopped with an error.

## The spectra

Each is the mean over directions and sites, broadened by a Gaussian of 0.7 eV and a Lorentzian of 0.4 eV. Energies are counted from where the reference's curve first reaches half its greatest height. Two crystals' maxima need not be the same features. So the reference's whole curve is moved, in steps of 0.01 eV up to 4 either way, and scaled, until it fits the other best by least squares, leaving out the last 4 eV. The misfit is the root mean square of what is left, as a share of the curve's own, and the shift is given only where that is under 15%. Transitions are kept up to 20 eV above the lowest empty level, or until bands run out, so an edge with weak low states ends soon after its main peak. A charged cell's images would raise a tightly bound final state by their energy and lower a free one by as much, so they aren't corrected for. The error bar is the largest of the difference between two crystals' image energies, the fit's own uncertainty, taken as half the range of shifts whose misfit is within a tenth of the best, and the spectra's step of 0.05 eV. Dy's edge in Dy3Au4F13 wasn't calculated. Au's edge in Dy3Au4F13 wasn't calculated. In S1 these sites' edges stand in for their element's other sites: F3, F5, F7, F9, F10, F13 and F18 (of 18 sites). A hole on F closes or all but closes the gap in Dy3Au4F13, so its charge may spread there.

### F

The cross-sections are in Mb per atom.

| Energy (eV) | Dy3Au4F13 (S1) | Dy2Au5F21 |
| --- | --- | --- |
| -10.40 | 0 | 0.00333 |
| -10.15 | 0.000894 | 0.00389 |
| -9.90 | 0.00104 | 0.00459 |
| -9.65 | 0.00121 | 0.00551 |
| -9.40 | 0.00143 | 0.00675 |
| -9.15 | 0.00172 | 0.00851 |
| -8.90 | 0.00211 | 0.0111 |
| -8.65 | 0.00264 | 0.0156 |
| -8.40 | 0.00342 | 0.0243 |
| -8.15 | 0.00463 | 0.0436 |
| -7.90 | 0.00672 | 0.0838 |
| -7.65 | 0.011 | 0.143 |
| -7.40 | 0.0206 | 0.197 |
| -7.15 | 0.0409 | 0.252 |
| -6.90 | 0.0738 | 0.342 |
| -6.65 | 0.11 | 0.422 |
| -6.40 | 0.132 | 0.39 |
| -6.15 | 0.122 | 0.261 |
| -5.90 | 0.0872 | 0.138 |
| -5.65 | 0.0523 | 0.0692 |
| -5.40 | 0.0328 | 0.041 |
| -5.15 | 0.0258 | 0.0315 |
| -4.90 | 0.0236 | 0.0293 |
| -4.65 | 0.0228 | 0.0288 |
| -4.40 | 0.0228 | 0.0272 |
| -4.15 | 0.0236 | 0.0243 |
| -3.90 | 0.025 | 0.0218 |
| -3.65 | 0.0272 | 0.0216 |
| -3.40 | 0.0307 | 0.0261 |
| -3.15 | 0.0358 | 0.039 |
| -2.90 | 0.0431 | 0.0616 |
| -2.65 | 0.0528 | 0.0877 |
| -2.40 | 0.0652 | 0.116 |
| -2.15 | 0.0809 | 0.154 |
| -1.90 | 0.0994 | 0.19 |
| -1.65 | 0.121 | 0.198 |
| -1.40 | 0.147 | 0.186 |
| -1.15 | 0.18 | 0.182 |
| -0.90 | 0.219 | 0.197 |
| -0.65 | 0.275 | 0.223 |
| -0.40 | 0.361 | 0.253 |
| -0.15 | 0.477 | 0.303 |
| +0.10 | 0.609 | 0.377 |
| +0.35 | 0.724 | 0.434 |
| +0.60 | 0.787 | 0.439 |
| +0.85 | 0.789 | 0.406 |
| +1.10 | 0.74 | 0.368 |
| +1.35 | 0.659 | 0.332 |
| +1.60 | 0.562 | 0.304 |
| +1.85 | 0.469 | 0.289 |
| +2.10 | 0.394 | 0.281 |
| +2.35 | 0.338 | 0.277 |
| +2.60 | 0.295 | 0.265 |
| +2.85 | 0.263 | 0.243 |
| +3.10 | 0.238 | 0.217 |
| +3.35 | 0.219 | 0.199 |
| +3.60 | 0.208 | 0.192 |
| +3.85 | 0.208 | 0.196 |
| +4.10 | 0.218 | 0.206 |
| +4.35 | 0.234 | 0.225 |
| +4.60 | 0.252 | 0.252 |
| +4.85 | 0.269 | 0.282 |
| +5.10 | 0.285 | 0.308 |
| +5.35 | 0.301 | 0.332 |
| +5.60 | 0.316 | 0.357 |
| +5.85 | 0.328 | 0.383 |
| +6.10 | 0.344 | 0.406 |
| +6.35 | 0.366 | 0.422 |
| +6.60 | 0.39 | 0.432 |
| +6.85 | 0.407 | 0.437 |
| +7.10 | 0.412 | 0.435 |
| +7.35 | 0.41 | 0.432 |
| +7.60 | 0.408 | 0.428 |
| +7.85 | 0.4 | 0.42 |
| +8.10 | 0.388 | 0.409 |
| +8.35 | 0.377 | 0.398 |
| +8.60 | 0.37 | 0.389 |
| +8.85 | 0.368 | 0.381 |
| +9.10 | 0.37 | 0.377 |
| +9.35 | 0.37 | 0.375 |
| +9.60 | 0.368 | 0.376 |
| +9.85 | 0.369 | 0.376 |
| +10.10 | 0.378 | 0.38 |
| +10.35 | 0.397 | 0.386 |
| +10.60 | 0.419 | 0.392 |
| +10.85 | 0.439 | 0.393 |
| +11.10 | 0.455 | 0.386 |
| +11.35 | 0.463 | 0.376 |
| +11.60 | 0.46 |  |
| +11.85 | 0.445 |  |
| +12.10 |  |  |
| +12.35 |  |  |
| +12.60 |  |  |
| +12.85 |  |  |
| +13.10 |  |  |
| +13.35 |  |  |
| +13.60 |  |  |
| +13.85 |  |  |
| +14.10 |  |  |
| +14.35 |  |  |
| +14.60 |  |  |
| +14.85 |  |  |
| +15.10 |  |  |
| +15.35 |  |  |
| +15.60 |  |  |
| +15.85 |  |  |
| +16.10 |  |  |
| +16.35 |  |  |
| +16.60 |  |  |
| +16.85 |  |  |
| +17.10 |  |  |
| +17.35 |  |  |
| +17.60 |  |  |
| +17.85 |  |  |
| +18.10 |  |  |
| +18.35 |  |  |

| Element | Phase | Reference | Up to five most prominent maxima, in eV (height in Mb) | Misfit to the reference (%) | Shift that aligns them (eV) |
| --- | --- | --- | --- | --- | --- |

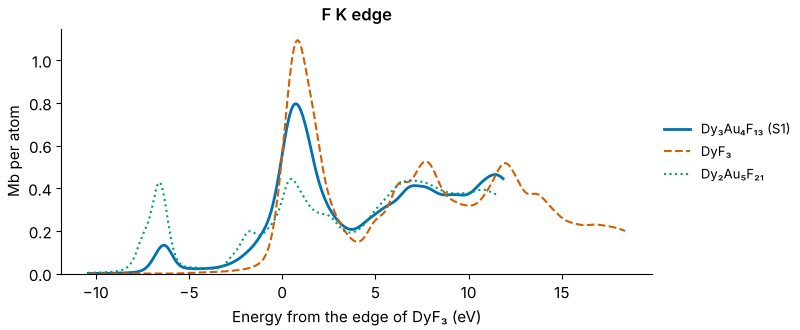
The K edges of a powder of Dy3Au4F13 (S1) and of its competing phases, with a whole core hole, in r²SCAN. Lines are broadened by a Gaussian of 0.7 eV and a Lorentzian of 0.4 eV. The hole's lifetime isn't included, and would blur a heavy element's edge much more.

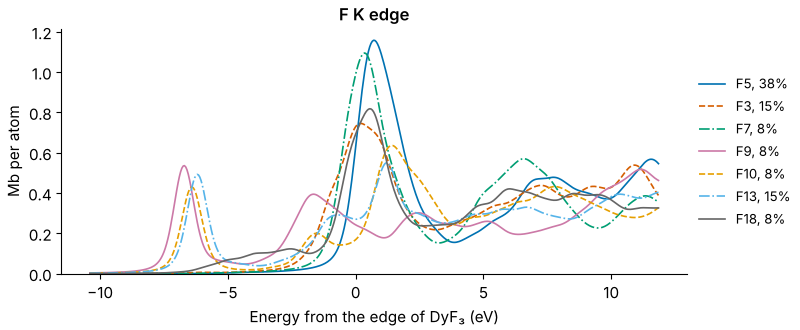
The K edges of single sites of Dy3Au4F13 (S1), each with the share of the element's atoms that it stands for.

## Wall times

Each is the whole time from the start to the converged result. Like runs can differ several times over from one machine to another.

```
VASP, r²SCAN, ground state, a hole in F3's 1s and its K edge, Dy3Au4F13 (S1), 80 atoms, 450 eV, 3×3×1 k-points, then 960 bands on 4×4×2: 26.9 min on 60 virtual CPU cores (AMD EPYC)
VASP, r²SCAN, ground state, a hole in F5's 1s and its K edge, Dy3Au4F13 (S1), 80 atoms, 450 eV, 3×3×1 k-points, then 960 bands on 4×4×2: 20.3 min on 60 virtual CPU cores (Intel(R) Xeon(R) Processor)
VASP, r²SCAN, ground state, a hole in F7's 1s and its K edge, Dy3Au4F13 (S1), 80 atoms, 450 eV, 3×3×1 k-points, then 960 bands on 4×4×2: 19.6 min on 60 virtual CPU cores (AMD EPYC)
VASP, r²SCAN, ground state, a hole in F9's 1s and its K edge, Dy3Au4F13 (S1), 80 atoms, 450 eV, 3×3×1 k-points, then 960 bands on 4×4×2: 17.0 min on 60 virtual CPU cores (AMD EPYC)
VASP, r²SCAN, ground state, a hole in F10's 1s and its K edge, Dy3Au4F13 (S1), 80 atoms, 450 eV, 3×3×1 k-points, then 960 bands on 4×4×2: 8.6 min on 60 virtual CPU cores (AMD EPYC)
VASP, r²SCAN, ground state, a hole in F13's 1s and its K edge, Dy3Au4F13 (S1), 80 atoms, 450 eV, 3×3×1 k-points, then 960 bands on 4×4×2: 13.4 min on 60 virtual CPU cores (AMD EPYC)
VASP, r²SCAN, ground state, a hole in F18's 1s and its K edge, Dy3Au4F13 (S1), 80 atoms, 450 eV, 3×3×1 k-points, then 960 bands on 4×4×2: 16.4 min on 60 virtual CPU cores (AMD EPYC)
VASP, r²SCAN, ground state, a hole in F1's 1s and its K edge, Dy2Au5F21, 112 atoms, 450 eV, 2×2×2 k-points, then 1380 bands on 3×3×2: 46.6 min on 60 virtual CPU cores (AMD EPYC)
VASP, r²SCAN, ground state, a hole in F17's 1s and its K edge, Dy2Au5F21, 112 atoms, 450 eV, 2×2×2 k-points, then 1380 bands on 3×3×2: 30.2 min on 60 virtual CPU cores (AMD EPYC)
VASP, r²SCAN, ground state, a hole in F19's 1s and its K edge, Dy2Au5F21, 112 atoms, 450 eV, 2×2×2 k-points, then 1380 bands on 3×3×2: 45.1 min on 60 virtual CPU cores (AMD EPYC)
VASP, r²SCAN, ground state, a hole in F21's 1s and its K edge, Dy2Au5F21, 112 atoms, 450 eV, 2×2×2 k-points, then 1380 bands on 3×3×2: 24.4 min on 60 virtual CPU cores (AMD EPYC)
VASP, r²SCAN, ground state, a hole in Au1's 1s and its K edge (the edge failed), Au, 27 atoms, 450 eV, 5×5×5 k-points: 182.2 min on 16 virtual CPU cores (AMD EPYC)
```
